# The orderings of Mn2NiHgO6 on framework F1

The nominal charges in Mn2NiHgO6 are Mn +4, Ni +2, Hg +2 and O -2. This lists ways in which its elements can be arranged on one framework, each relaxed, atoms and cell together. These energies come from a learned interatomic potential, not from DFT, and are for static structures at zero pressure.

Framework F1 was taken from state S3. In its cell of 60 atoms, Ni and Hg share sites, which gives 924 arrangements. With the shared sites taken as alike it has space group P-1, and 6 symmetry operations map the cell on itself. Symmetry leaves 166 distinct ones, and all were relaxed. In 103 the atoms left the framework as they relaxed.

The mean cell, in Å and degrees: a 8.961, b 8.747, c 9.880, α 76.2, β 74.5, γ 107.0
Its other atoms, in fractional coordinates:
Mn 0.497 0.327 0.009
Mn 0.666 0.160 0.166
Mn 0.002 0.840 0.501
Mn 0.170 0.672 0.657
Mn 0.834 0.328 0.339
Mn 0.001 0.161 0.497
Mn 0.336 0.840 0.834
Mn 0.499 0.671 0.996
Mn 0.165 0.329 0.672
Mn 0.333 0.160 0.832
Mn 0.665 0.837 0.171
Mn 0.834 0.671 0.327
O 0.553 0.250 0.843
O 0.106 0.451 0.801
O 0.116 0.749 0.822
O 0.712 0.370 0.019
O 0.954 0.628 0.647
O 0.729 0.055 0.032
O 0.386 0.748 0.674
O 0.936 0.944 0.635
O 0.283 0.254 0.990
O 0.217 0.874 0.507
O 0.450 0.126 0.162
O 0.561 0.550 0.867
O 0.888 0.254 0.172
O 0.434 0.448 0.140
O 0.442 0.742 0.165
O 0.050 0.373 0.351
O 0.286 0.630 0.982
O 0.071 0.058 0.363
O 0.713 0.742 0.014
O 0.264 0.942 0.968
O 0.619 0.253 0.325
O 0.549 0.876 0.845
O 0.788 0.123 0.487
O 0.894 0.550 0.198
O 0.223 0.257 0.503
O 0.775 0.450 0.470
O 0.781 0.752 0.491
O 0.380 0.370 0.683
O 0.616 0.628 0.320
O 0.404 0.059 0.696
O 0.048 0.742 0.345
O 0.602 0.943 0.305
O 0.950 0.257 0.655
O 0.880 0.872 0.175
O 0.119 0.126 0.822
O 0.229 0.550 0.527
The shared sites:
1 0.713 0.113 0.817
2 0.666 0.503 0.665
3 0.952 0.888 0.852
4 0.337 0.503 0.829
5 0.044 0.110 0.151
6 0.998 0.506 0.997
7 0.288 0.889 0.182
8 0.660 0.495 0.174
9 0.375 0.111 0.487
10 0.330 0.500 0.333
11 0.621 0.891 0.516
12 0.003 0.502 0.497

Each line gives the elements on the shared sites in that order, the space group before relaxing if it isn't P1, the number of arrangements that symmetry makes the same as this one, the relaxed volume in Å³/atom, and the energy in meV per atom above the lowest state of Mn2NiHgO6 that the search found. These are the 100 lowest of the 166, in no order.

Ni Ni Hg Ni Hg Hg Ni Hg Ni Hg Hg Ni, ×6, 11.08, +43.2, left the framework
Hg Hg Ni Hg Ni Ni Hg Hg Ni Ni Hg Ni, ×6, 10.57, +37.4, left the framework
Ni Ni Hg Ni Ni Hg Ni Hg Hg Ni Hg Hg, ×6, 10.55, +42.0, left the framework
Ni Ni Hg Ni Hg Ni Hg Hg Ni Hg Ni Hg, ×6, 10.69, +41.8, left the framework
Ni Ni Hg Hg Hg Hg Ni Hg Ni Hg Ni Ni, ×6, 10.57, +40.5, left the framework
Hg Hg Ni Ni Ni Ni Hg Hg Ni Hg Hg Ni, ×6, 10.82, +34.2, left the framework
Ni Ni Hg Hg Hg Ni Hg Hg Ni Ni Ni Hg, ×6, 10.40, +30.1, left the framework
Hg Hg Ni Ni Ni Hg Ni Hg Ni Hg Ni Hg, ×6, 10.60, +50.7, left the framework
Hg Hg Hg Ni Ni Hg Ni Ni Hg Ni Hg Ni, ×6, 11.21, +19.0
Ni Hg Hg Hg Ni Ni Hg Ni Ni Hg Ni Hg, ×6, 10.56, +39.5, left the framework
Ni Ni Ni Ni Ni Hg Hg Hg Hg Ni Hg Hg, ×6, 10.51, +43.0, left the framework
Ni Hg Ni Hg Ni Hg Hg Hg Ni Hg Ni Ni, ×6, 10.57, +45.9, left the framework
Ni Hg Ni Hg Ni Hg Ni Hg Hg Ni Ni Hg, ×6, 10.44, +35.6, left the framework
Ni Ni Ni Hg Ni Ni Hg Hg Ni Hg Hg Hg, ×6, 10.40, +29.6, left the framework
Ni Ni Ni Hg Hg Ni Ni Hg Ni Hg Hg Hg, P-1, ×3, 10.43, +35.9, left the framework
Ni Hg Ni Ni Ni Hg Ni Hg Hg Hg Ni Hg, ×6, 10.59, +49.8, left the framework
Ni Hg Hg Ni Hg Ni Hg Ni Hg Hg Ni Ni, ×6, 11.24, +25.7
Ni Hg Hg Hg Ni Ni Hg Ni Ni Ni Hg Hg, ×6, 10.66, +48.8, left the framework
Hg Ni Ni Ni Hg Hg Hg Ni Hg Ni Hg Ni, ×6, 11.15, +17.3
Ni Hg Ni Ni Ni Ni Hg Hg Hg Ni Hg Hg, ×6, 10.75, +49.1, left the framework
Hg Ni Hg Hg Ni Ni Hg Hg Ni Ni Ni Hg, ×6, 10.40, +32.3, left the framework
Ni Hg Hg Ni Ni Hg Hg Ni Hg Ni Hg Ni, ×6, 11.27, +27.7
Ni Hg Ni Hg Ni Hg Ni Hg Hg Ni Hg Ni, ×6, 10.61, +42.4, left the framework
Ni Ni Hg Ni Hg Hg Ni Ni Ni Hg Hg Hg, ×6, 10.79, +36.2, left the framework
Hg Ni Hg Ni Ni Hg Ni Hg Ni Hg Hg Ni, ×6, 11.14, +47.2, left the framework
Hg Ni Hg Ni Hg Ni Ni Hg Ni Hg Ni Hg, ×6, 10.70, +46.8, left the framework
Hg Hg Ni Ni Ni Ni Hg Ni Ni Hg Hg Hg, ×6, 11.07, +47.3, left the framework
Ni Hg Ni Ni Hg Hg Ni Hg Ni Ni Hg Hg, P-1, ×3, 10.59, +49.3, left the framework
Hg Hg Hg Ni Hg Hg Ni Ni Ni Ni Hg Ni, P-1, ×3, 11.22, +20.9
Hg Hg Hg Ni Ni Ni Hg Ni Hg Hg Ni Ni, ×6, 11.27, +28.3
Hg Hg Hg Ni Ni Hg Hg Ni Ni Ni Hg Ni, ×6, 11.22, +22.0
Ni Hg Ni Ni Hg Hg Hg Ni Hg Ni Hg Ni, P-1, ×3, 11.29, +31.0
Ni Hg Ni Ni Ni Hg Hg Ni Ni Hg Hg Hg, ×6, 10.94, +48.4, left the framework
Ni Hg Hg Hg Ni Ni Hg Hg Ni Hg Ni Ni, ×6, 10.55, +49.1, left the framework
Hg Hg Hg Hg Ni Hg Hg Ni Ni Ni Ni Ni, ×6, 11.07, +48.3, left the framework
Ni Ni Hg Ni Hg Ni Ni Hg Hg Ni Hg Hg, ×6, 10.66, +49.3, left the framework
Hg Ni Hg Ni Hg Ni Hg Ni Hg Hg Ni Ni, ×6, 11.15, +17.6
Hg Ni Hg Ni Hg Ni Ni Ni Ni Hg Hg Hg, ×6, 11.08, +46.5, left the framework
Hg Hg Hg Hg Ni Ni Hg Ni Hg Ni Ni Ni, ×6, 11.14, +50.1
Hg Ni Hg Ni Hg Ni Hg Ni Hg Ni Hg Ni, P-1, ×1, 11.04, +3.5
Ni Hg Ni Hg Hg Hg Ni Ni Ni Ni Hg Hg, ×6, 10.60, +43.4, left the framework
Ni Ni Hg Hg Hg Hg Ni Hg Ni Ni Ni Hg, P-1, ×3, 10.44, +31.0, left the framework
Hg Hg Hg Ni Ni Hg Hg Ni Ni Hg Ni Ni, ×6, 11.34, +32.7
Ni Hg Hg Hg Hg Hg Ni Ni Ni Ni Ni Hg, ×6, 10.61, +35.2, left the framework
Hg Ni Hg Ni Hg Hg Ni Hg Ni Hg Ni Ni, ×6, 11.08, +40.6, left the framework
Hg Ni Ni Ni Hg Hg Hg Ni Ni Hg Hg Ni, P-1, ×3, 11.21, +21.4
Ni Ni Ni Hg Ni Hg Hg Hg Ni Ni Hg Hg, ×6, 10.40, +32.7, left the framework
Hg Ni Ni Hg Hg Ni Hg Ni Hg Ni Hg Ni, ×6, 11.05, +48.1
Ni Hg Ni Ni Ni Ni Ni Hg Hg Hg Hg Hg, ×6, 10.61, +33.9, left the framework
Ni Hg Hg Ni Ni Hg Hg Ni Ni Hg Ni Hg, ×6, 10.93, +46.9, left the framework
Ni Ni Ni Hg Ni Hg Hg Hg Ni Hg Ni Hg, ×6, 10.43, +31.8, left the framework
Ni Hg Hg Ni Hg Hg Ni Ni Ni Hg Ni Hg, P-1, ×3, 11.08, +45.8, left the framework
Hg Hg Hg Ni Hg Ni Ni Hg Ni Ni Ni Hg, ×6, 10.55, +37.4, left the framework
Hg Ni Ni Ni Hg Ni Hg Ni Hg Hg Hg Ni, ×6, 11.12, +11.8
Ni Hg Ni Hg Ni Ni Ni Hg Hg Ni Hg Hg, ×6, 10.44, +31.4, left the framework
Ni Hg Hg Hg Ni Hg Ni Ni Hg Ni Hg Ni, ×6, 11.14, +42.0, left the framework
Ni Hg Ni Hg Ni Ni Hg Hg Ni Hg Hg Ni, ×6, 10.57, +47.1, left the framework
Hg Ni Hg Ni Hg Ni Hg Hg Ni Ni Ni Hg, ×6, 10.66, +45.7, left the framework
Ni Hg Ni Hg Ni Hg Ni Hg Ni Hg Ni Hg, P-1, ×1, 10.44, +30.2, left the framework
Hg Ni Ni Ni Hg Ni Ni Hg Ni Hg Hg Hg, ×6, 10.69, +46.0, left the framework
Ni Hg Hg Ni Ni Hg Ni Hg Hg Hg Ni Ni, P-1, ×3, 10.95, +50.9, left the framework
Ni Hg Ni Ni Hg Hg Hg Ni Ni Ni Hg Hg, ×6, 10.95, +45.9, left the framework
Hg Hg Hg Ni Ni Hg Ni Ni Ni Hg Hg Ni, ×6, 11.32, +30.3
Hg Hg Ni Ni Ni Hg Hg Hg Ni Hg Ni Ni, ×6, 10.95, +43.7, left the framework
Ni Ni Hg Hg Ni Ni Ni Hg Hg Hg Ni Hg, ×6, 10.44, +36.6, left the framework
Hg Ni Ni Hg Ni Ni Hg Hg Ni Ni Hg Hg, ×6, 10.40, +32.0, left the framework
Hg Hg Hg Ni Hg Ni Ni Ni Ni Ni Hg Hg, ×6, 11.14, +50.0
Hg Ni Hg Hg Ni Hg Hg Ni Ni Ni Hg Ni, ×6, 11.07, +40.4, left the framework
Hg Hg Ni Hg Ni Hg Hg Hg Ni Ni Ni Ni, ×6, 10.59, +38.6, left the framework
Ni Hg Hg Hg Ni Hg Ni Hg Hg Ni Ni Ni, ×6, 10.60, +43.7, left the framework
Hg Hg Hg Ni Ni Ni Hg Ni Ni Hg Hg Ni, ×6, 11.28, +28.1
Hg Hg Ni Ni Ni Hg Ni Hg Hg Ni Hg Ni, ×6, 10.75, +33.0, left the framework
Ni Ni Hg Hg Ni Ni Hg Hg Ni Ni Hg Hg, ×2, 10.36, +24.9, left the framework
Hg Hg Hg Ni Ni Ni Ni Ni Hg Ni Hg Hg, ×6, 11.13, +45.6
Ni Hg Hg Hg Ni Hg Hg Hg Ni Ni Ni Ni, ×6, 10.55, +38.9, left the framework
Ni Ni Hg Ni Hg Hg Ni Hg Hg Ni Ni Hg, ×6, 10.57, +41.4, left the framework
Hg Hg Hg Hg Ni Ni Hg Ni Ni Ni Hg Ni, ×6, 11.12, +50.6
Ni Hg Ni Hg Ni Ni Hg Ni Ni Hg Hg Hg, ×6, 10.60, +38.6, left the framework
Ni Ni Hg Ni Hg Hg Hg Hg Ni Hg Ni Ni, ×6, 11.06, +36.5, left the framework
Ni Ni Hg Hg Hg Ni Ni Hg Ni Hg Ni Hg, ×6, 10.42, +37.3, left the framework
Ni Ni Hg Hg Ni Ni Hg Hg Ni Hg Ni Hg, ×6, 10.41, +30.6, left the framework
Ni Hg Hg Ni Hg Hg Ni Hg Ni Hg Ni Ni, ×6, 11.10, +49.0, left the framework
Ni Hg Ni Ni Hg Hg Hg Hg Ni Ni Hg Ni, ×6, 11.14, +46.4, left the framework
Hg Hg Hg Ni Hg Ni Ni Hg Ni Hg Ni Ni, ×6, 11.02, +46.1, left the framework
Hg Hg Hg Ni Ni Ni Ni Hg Hg Ni Ni Hg, ×6, 10.57, +41.8, left the framework
Ni Hg Hg Ni Hg Ni Hg Ni Ni Ni Hg Hg, ×6, 11.06, +50.8, left the framework
Ni Hg Hg Hg Ni Hg Hg Ni Ni Ni Hg Ni, ×6, 11.11, +43.9, left the framework
Hg Ni Ni Ni Hg Ni Hg Ni Hg Ni Hg Hg, ×6, 11.05, +46.7
Hg Ni Hg Ni Hg Hg Ni Hg Ni Ni Ni Hg, ×6, 10.58, +37.1, left the framework
Hg Hg Hg Hg Ni Ni Hg Hg Ni Ni Ni Ni, ×6, 10.56, +40.5, left the framework
Ni Ni Ni Ni Hg Ni Hg Hg Ni Hg Hg Hg, ×6, 10.68, +46.6, left the framework
Ni Hg Hg Hg Ni Hg Hg Ni Ni Hg Ni Ni, ×6, 10.93, +43.9, left the framework
Ni Hg Ni Hg Ni Ni Hg Hg Ni Hg Ni Hg, ×6, 10.44, +32.9, left the framework
Hg Ni Hg Ni Hg Ni Hg Hg Ni Ni Hg Ni, ×6, 11.05, +43.7
Ni Hg Hg Ni Hg Hg Ni Ni Ni Hg Hg Ni, ×6, 11.32, +33.7
Ni Ni Hg Hg Ni Ni Hg Ni Ni Hg Hg Hg, ×6, 10.51, +37.3, left the framework
Ni Hg Hg Ni Ni Hg Ni Ni Hg Ni Hg Hg, ×6, 11.15, +48.7, left the framework
Hg Hg Hg Ni Ni Hg Ni Hg Ni Ni Ni Hg, P-1, ×3, 10.60, +48.7, left the framework
Ni Ni Ni Hg Ni Hg Ni Hg Hg Ni Hg Hg, P-1, ×3, 10.43, +37.9, left the framework
Ni Hg Hg Ni Ni Hg Hg Ni Ni Hg Hg Ni, ×2, 11.36, +35.5

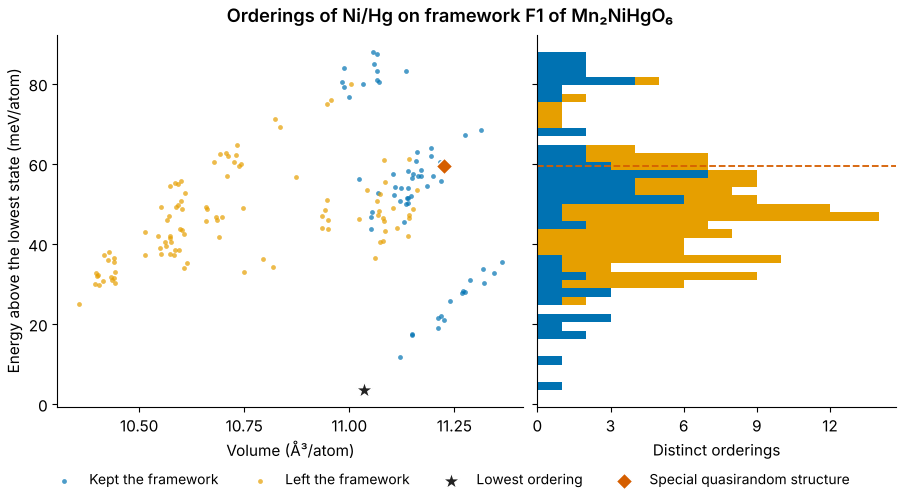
The 166 distinct orderings of Ni/Hg in the 60-atom cell of framework F1 lie from +3.5 to +88.0 meV/atom once relaxed. The special quasirandom structure lies at +59.5. The mean over all arrangements is +48.9. In 103 the atoms left the framework.
